# The electronic structure of BaTi12Zn4, state by state (part 1 of 2)

BaTi12Zn4 is treated as an alloy, with no charges. A search with a learned interatomic potential found its low states, of which a few were chosen to stand for the rest. The states were relaxed in DFT (VASP 6.6.1, r²SCAN+rVV10, PAW, a cutoff of 600 eV, no spin-orbit coupling and no U), keeping their symmetry. They were picked by the potential's energies, as the lowest states of the close polymorphs and of some unlike ones, with samples of the orderings, so some low states are left out. The relaxations used a coarser k-mesh than the final energies and bands. A structure is given by its space group, its conventional cell in Å and degrees, and one atom of each site, with its Wyckoff position and fractional coordinates. Wave vectors and meshes refer to the primitive cell that was calculated, which isn't always the one printed. An atom's neighbours are those within 1.2 times the distance of its nearest, with each distance scaled by the two atoms' covalent radii, and any within the sum of those radii.

F1-1, one ordering of polymorph F1, has 34 atoms in the cell that was calculated.
Its relaxation, from the learned potential's structure, with the volume in Å³/atom, the pressure in GPa, the largest force in eV/Å and the energy in meV/atom above the last step's:
19.125 -2.06 0.203 +5.45
18.745 -0.55 0.251 +3.93
18.682 +0.20 0.154 +2.24
18.834 -0.08 0.180 +1.13
18.875 -0.13 0.071 +0.38
18.899 +0.04 0.026 0.00
Relaxed:
I4mm; a 4.203, b 4.203, c 72.743, α 90.0, β 90.0, γ 90.0
Ba 2a 0.500 0.500 0.281
Ba 2a 0.000 0.000 0.229
Ti 2a 0.000 0.000 0.109
Ti 4b 0.500 0.000 0.029
Ti 2a 0.000 0.000 0.001
Ti 4b 0.000 0.500 0.427
Ti 2a 0.500 0.500 0.401
Ti 4b 0.000 0.500 0.327
Ti 2a 0.000 0.000 0.157
Ti 4b 0.500 0.000 0.083
Ti 2a 0.000 0.000 0.056
Ti 4b 0.000 0.500 0.475
Ti 2a 0.500 0.500 0.353
Ti 4b 0.500 0.000 0.183
Ti 2a 0.500 0.500 0.109
Ti 2a 0.500 0.500 0.001
Ti 2a 0.000 0.000 0.401
Ti 2a 0.500 0.500 0.157
Ti 2a 0.500 0.500 0.056
Ti 2a 0.000 0.000 0.353
Zn 4b 0.500 0.000 0.133
Zn 4b 0.000 0.500 0.377
Zn 2a 0.500 0.500 0.451
Zn 2a 0.000 0.000 0.303
Zn 2a 0.000 0.000 0.451
Zn 2a 0.500 0.500 0.207
Ba has 16 neighbours at 3.39–4.81 Å; Ti has 10 or 12 neighbours at 2.73–2.97 Å; Zn has 8 neighbours at 2.73–3.39 Å (uncounted ones from 2.97, among them Zn).

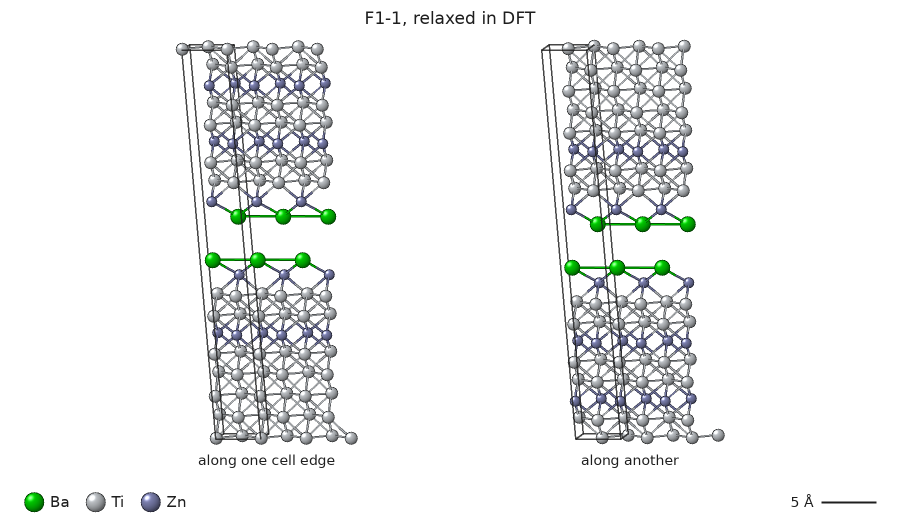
F1-1, relaxed in DFT, seen along one cell edge (left) and along another (right), with its smallest cell outlined.

Volume 18.90 Å³/atom. Energy 0.0 meV/atom above DFT's lowest, where the learned potential had 0.0 above its own lowest of these.
On the final k-mesh, 8×8×1, the largest force is 0.056 eV/Å.
It is a metal, with 1.100 states per eV and atom at the Fermi level, whose weight in the atoms' spheres is 81% Ti d, 7% Zn p and 7% Ti p.
The relaxation and the bands in r²SCAN+rVV10 took 27336 s on 16 CPU cores (AMD EPYC).
The density of states per eV and atom, smeared by 0.1 eV, against the energy in eV from the Fermi level. An orbital's share counts only what lies in the atoms' spheres. Energies with no states are left out. Columns: total, Ti s, Ti p, Ti d, Zn s, Zn d.
-8.0: 0.07 0.01 0.00 0.00 0.02 0.02
-7.8: 0.32 0.01 0.00 0.00 0.02 0.23
-7.6: 1.77 0.01 0.00 0.01 0.02 1.60
-7.4: 4.56 0.02 0.01 0.02 0.02 4.27
-7.2: 4.54 0.01 0.01 0.01 0.02 4.29
-7.0: 0.68 0.01 0.00 0.00 0.02 0.61
-6.8: 0.17 0.01 0.00 0.00 0.02 0.09
-6.6: 0.06 0.00 0.00 0.00 0.01 0.01
-6.4: 0.06 0.01 0.00 0.00 0.01 0.01
-6.2: 0.09 0.01 0.00 0.00 0.02 0.01
-6.0: 0.13 0.02 0.00 0.00 0.03 0.01
-5.8: 0.14 0.02 0.00 0.00 0.03 0.01
-5.6: 0.16 0.02 0.00 0.00 0.03 0.01
-5.4: 0.15 0.02 0.00 0.00 0.03 0.01
-5.2: 0.13 0.02 0.00 0.00 0.02 0.00
-5.0: 0.18 0.02 0.01 0.01 0.04 0.00
-4.8: 0.34 0.03 0.01 0.02 0.07 0.01
-4.6: 0.20 0.03 0.01 0.01 0.04 0.01
-4.4: 0.17 0.01 0.01 0.01 0.04 0.01
-4.2: 0.19 0.03 0.01 0.01 0.03 0.01
-4.0: 0.17 0.02 0.01 0.02 0.03 0.01
-3.8: 0.29 0.04 0.01 0.03 0.04 0.01
-3.6: 0.16 0.03 0.01 0.01 0.01 0.00
-3.4: 0.20 0.03 0.01 0.02 0.01 0.00
-3.2: 0.31 0.04 0.01 0.05 0.02 0.01
-3.0: 0.34 0.05 0.01 0.05 0.01 0.01
-2.8: 0.36 0.05 0.01 0.06 0.01 0.01
-2.6: 0.58 0.07 0.02 0.13 0.01 0.01
-2.4: 0.62 0.06 0.02 0.17 0.01 0.01
-2.2: 0.68 0.05 0.02 0.20 0.01 0.01
-2.0: 0.66 0.04 0.02 0.21 0.01 0.01
-1.8: 0.85 0.05 0.03 0.31 0.01 0.01
-1.6: 0.96 0.04 0.03 0.39 0.01 0.01
-1.4: 1.20 0.03 0.03 0.56 0.01 0.02
-1.2: 1.32 0.02 0.04 0.64 0.00 0.01
-1.0: 1.47 0.01 0.05 0.71 0.00 0.01
-0.8: 1.08 0.01 0.04 0.51 0.00 0.01
-0.6: 0.83 0.00 0.04 0.35 0.00 0.01
-0.4: 0.93 0.00 0.04 0.36 0.00 0.01
-0.2: 1.03 0.00 0.04 0.43 0.00 0.01
0.0: 1.09 0.01 0.04 0.50 0.00 0.01
0.2: 1.21 0.01 0.03 0.61 0.00 0.01
0.4: 1.21 0.01 0.02 0.69 0.00 0.01
0.6: 0.97 0.01 0.02 0.57 0.00 0.01
0.8: 1.14 0.01 0.02 0.74 0.00 0.01

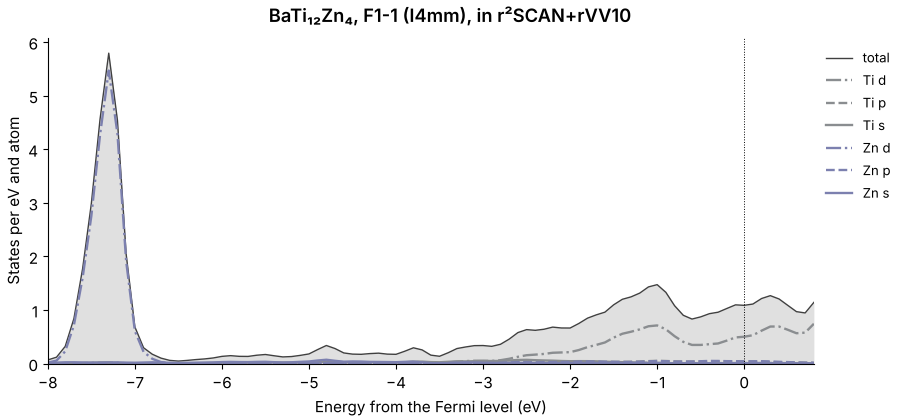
Density of states of F1-1, smeared by 0.1 eV. It is a metal. No bands along a path were calculated for this cell of 34 atoms.

F1-100, an ordering of polymorph F1, has 34 atoms in the cell that was calculated.
Its relaxation, from the learned potential's structure, with the volume in Å³/atom, the pressure in GPa, the largest force in eV/Å and the energy in meV/atom above the last step's:
18.753 -0.57 0.682 +25.17
18.381 +0.85 0.647 +24.58
18.405 +0.76 0.608 +16.44
18.405 +0.77 0.610 +16.44
18.776 -0.60 0.643 +15.91
18.771 -0.52 0.567 +9.18
18.787 -0.42 0.422 +4.70
18.797 -0.22 0.197 +1.83
18.827 +0.04 0.033 +0.16
18.866 +0.07 0.017 0.00
Relaxed:
I4mm; a 4.110, b 4.110, c 75.954, α 90.0, β 90.0, γ 90.0
Ba 2a 0.000 0.000 0.213
Ba 2a 0.500 0.500 0.265
Ti 2a 0.500 0.500 0.392
Ti 4b 0.500 0.000 0.473
Ti 4b 0.000 0.500 0.074
Ti 2a 0.500 0.500 0.338
Ti 4b 0.500 0.000 0.365
Ti 4b 0.500 0.000 0.419
Ti 2a 0.500 0.500 0.446
Ti 4b 0.000 0.500 0.021
Ti 4b 0.000 0.500 0.123
Ti 2a 0.000 0.000 0.048
Ti 2a 0.000 0.000 0.148
Ti 4b 0.500 0.000 0.312
Ti 2a 0.000 0.000 0.392
Ti 2a 0.000 0.000 0.338
Ti 2a 0.000 0.000 0.446
Ti 2a 0.500 0.500 0.048
Ti 2a 0.500 0.500 0.148
Zn 2a 0.500 0.500 0.497
Zn 2a 0.000 0.000 0.098
Zn 4b 0.000 0.500 0.173
Zn 2a 0.000 0.000 0.497
Zn 2a 0.500 0.500 0.098
Zn 2a 0.500 0.500 0.191
Zn 2a 0.000 0.000 0.289
Ba has 12 neighbours at 3.33–4.12 Å; Ti has 10 or 12 neighbours at 2.73–2.92 Å; Zn has 8 to 12 neighbours at 2.49–3.66 Å (uncounted ones from 2.91).

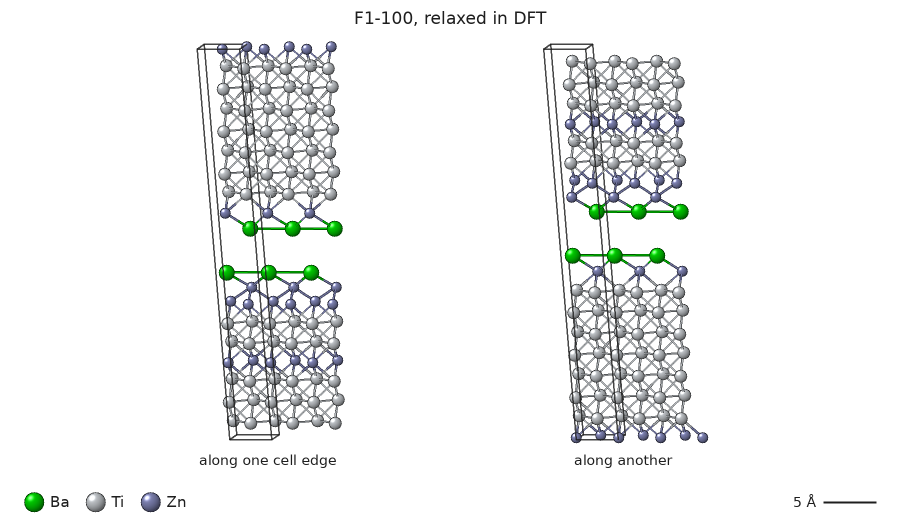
F1-100, relaxed in DFT, seen along one cell edge (left) and along another (right), with its smallest cell outlined.

Volume 18.87 Å³/atom. Energy +8.2 meV/atom above DFT's lowest, where the learned potential had +9.0 above its own lowest of these.
On the final k-mesh, 8×8×1, the largest force is 0.057 eV/Å.
It is a metal, with 1.144 states per eV and atom at the Fermi level, whose weight in the atoms' spheres is 84% Ti d, 6% Ti p and 5% Zn p.
The relaxation and the bands in r²SCAN+rVV10 took 35289 s on 16 CPU cores (AMD EPYC), not counting earlier runs of it.
The density of states per eV and atom, smeared by 0.1 eV, against the energy in eV from the Fermi level. An orbital's share counts only what lies in the atoms' spheres. Energies with no states are left out. Columns: total, Ti s, Ti d, Zn d.
-8.0: 0.33 0.00 0.00 0.26
-7.8: 1.15 0.01 0.00 1.01
-7.6: 1.92 0.01 0.01 1.75
-7.4: 3.17 0.01 0.01 2.96
-7.2: 3.56 0.01 0.01 3.36
-7.0: 1.34 0.01 0.00 1.25
-6.8: 0.48 0.01 0.00 0.40
-6.6: 0.08 0.00 0.00 0.03
-6.4: 0.08 0.01 0.00 0.01
-6.2: 0.09 0.01 0.00 0.01
-6.0: 0.09 0.01 0.00 0.01
-5.8: 0.13 0.02 0.00 0.01
-5.6: 0.09 0.01 0.00 0.00
-5.4: 0.16 0.02 0.00 0.01
-5.2: 0.11 0.02 0.00 0.00
-5.0: 0.13 0.02 0.00 0.00
-4.8: 0.27 0.03 0.01 0.01
-4.6: 0.20 0.03 0.01 0.01
-4.4: 0.18 0.02 0.01 0.01
-4.2: 0.22 0.03 0.01 0.01
-4.0: 0.18 0.03 0.01 0.01
-3.8: 0.25 0.03 0.02 0.01
-3.6: 0.26 0.03 0.02 0.01
-3.4: 0.28 0.04 0.03 0.01
-3.2: 0.32 0.04 0.04 0.01
-3.0: 0.36 0.05 0.06 0.01
-2.8: 0.38 0.05 0.08 0.01
-2.6: 0.57 0.07 0.14 0.01
-2.4: 0.58 0.06 0.17 0.01
-2.2: 0.72 0.06 0.22 0.01
-2.0: 0.67 0.05 0.22 0.01
-1.8: 0.84 0.04 0.31 0.01
-1.6: 1.00 0.04 0.41 0.01
-1.4: 1.18 0.03 0.55 0.01
-1.2: 1.21 0.01 0.57 0.01
-1.0: 1.28 0.01 0.60 0.01
-0.8: 1.01 0.01 0.45 0.01
-0.6: 1.02 0.00 0.47 0.01
-0.4: 1.09 0.00 0.48 0.01
-0.2: 1.00 0.00 0.43 0.01
0.0: 1.15 0.01 0.57 0.01
0.2: 1.25 0.01 0.64 0.01
0.4: 1.07 0.01 0.58 0.01
0.6: 1.09 0.01 0.64 0.01
0.8: 1.15 0.01 0.71 0.01
1.0: 1.46 0.01 0.93 0.01
1.2: 1.61 0.01 1.10 0.01

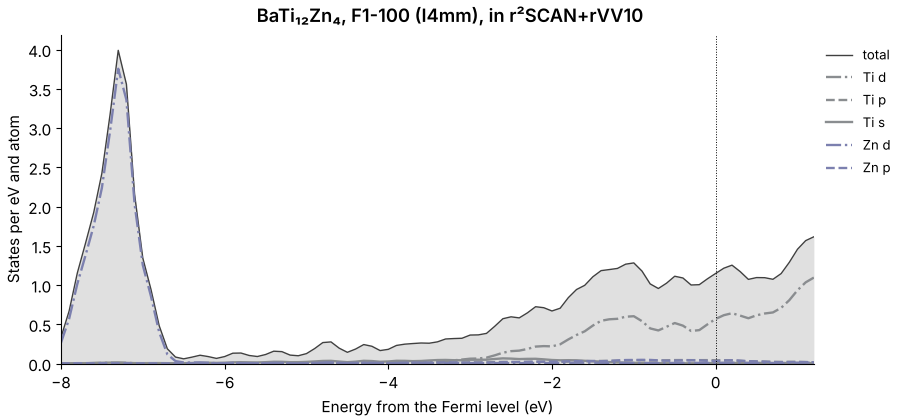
Density of states of F1-100, smeared by 0.1 eV. It is a metal. No bands along a path were calculated for this cell of 34 atoms.

F1-275, an ordering of polymorph F1, has 34 atoms in the cell that was calculated.
Its relaxation, from the learned potential's structure, with the volume in Å³/atom, the pressure in GPa, the largest force in eV/Å and the energy in meV/atom above the last step's:
18.753 -1.03 0.689 +18.05
18.381 +0.33 0.647 +17.28
18.411 +0.30 0.627 +10.94
18.478 +0.20 0.541 +6.27
18.578 +0.09 0.420 +3.02
18.649 +0.11 0.205 +1.05
18.761 +0.03 0.054 +0.08
18.768 +0.08 0.021 0.00
Relaxed:
Imm2; a 4.085, b 4.088, c 76.429, α 90.0, β 90.0, γ 90.0
Ba 2a 0.500 0.500 0.276
Ba 2a 0.000 0.000 0.224
Ti 2a 0.000 0.000 0.008
Ti 2b 0.500 0.000 0.430
Ti 2a 0.500 0.500 0.403
Ti 2b 0.500 0.000 0.323
Ti 2a 0.000 0.000 0.159
Ti 2b 0.000 0.500 0.134
Ti 2b 0.000 0.500 0.085
Ti 2a 0.000 0.000 0.059
Ti 2b 0.500 0.000 0.481
Ti 2b 0.500 0.000 0.376
Ti 2a 0.500 0.500 0.349
Ti 2b 0.500 0.000 0.033
Ti 2a 0.500 0.500 0.007
Ti 2b 0.000 0.500 0.429
Ti 2a 0.000 0.000 0.403
Ti 2b 0.000 0.500 0.323
Ti 2a 0.500 0.500 0.159
Ti 2b 0.500 0.000 0.134
Ti 2b 0.500 0.000 0.085
Ti 2a 0.500 0.500 0.059
Ti 2b 0.000 0.500 0.482
Ti 2b 0.000 0.500 0.376
Ti 2a 0.000 0.000 0.455
Ti 2a 0.000 0.000 0.349
Zn 2a 0.000 0.000 0.109
Zn 2b 0.000 0.500 0.033
Zn 2a 0.500 0.500 0.456
Zn 2b 0.000 0.500 0.184
Zn 2a 0.500 0.500 0.109
Zn 2a 0.000 0.000 0.299
Zn 2a 0.500 0.500 0.203
Zn 2b 0.500 0.000 0.184
Ba has 12 neighbours at 3.32–4.13 Å; Ti has 10 or 12 neighbours at 2.73–2.92 Å; Zn has 8 or 12 neighbours at 2.48–3.66 Å (uncounted ones from 2.89).

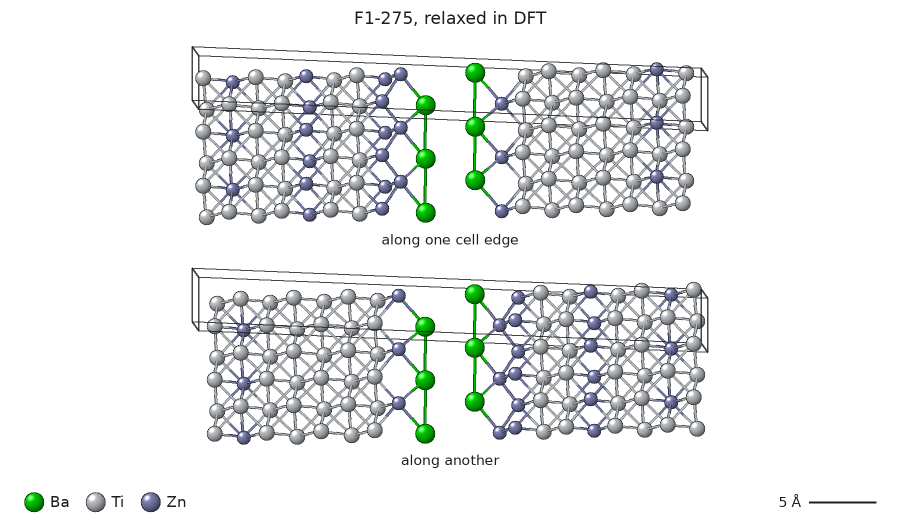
F1-275, relaxed in DFT, seen along one cell edge (above) and along another (below), with its smallest cell outlined.

Volume 18.77 Å³/atom. Energy +8.1 meV/atom above DFT's lowest, where the learned potential had +12.7 above its own lowest of these.
On the final k-mesh, 8×8×1, the largest force is 0.051 eV/Å.
It is a metal, with 1.119 states per eV and atom at the Fermi level, whose weight in the atoms' spheres is 85% Ti d, 6% Ti p and 5% Zn p.
The relaxation and the bands in r²SCAN+rVV10 took 31969 s on 16 CPU cores (AMD EPYC).
The density of states per eV and atom, smeared by 0.1 eV, against the energy in eV from the Fermi level. An orbital's share counts only what lies in the atoms' spheres. Energies with no states are left out. Columns: total, Zn p, Zn d, Ti s, Ti d.
-8.0: 0.34 0.00 0.28 0.00 0.00
-7.8: 1.05 0.01 0.95 0.00 0.00
-7.6: 1.35 0.00 1.24 0.01 0.00
-7.4: 2.27 0.00 2.12 0.01 0.01
-7.2: 2.64 0.00 2.48 0.01 0.01
-7.0: 3.15 0.00 2.95 0.01 0.01
-6.8: 1.11 0.00 0.99 0.01 0.00
-6.6: 0.12 0.00 0.04 0.01 0.00
-6.4: 0.11 0.00 0.01 0.01 0.00
-6.2: 0.10 0.00 0.01 0.01 0.00
-6.0: 0.10 0.00 0.01 0.01 0.00
-5.8: 0.15 0.00 0.01 0.02 0.00
-5.6: 0.13 0.00 0.00 0.02 0.00
-5.4: 0.15 0.01 0.01 0.02 0.01
-5.2: 0.18 0.00 0.00 0.02 0.01
-5.0: 0.15 0.00 0.00 0.02 0.01
-4.8: 0.21 0.01 0.01 0.02 0.01
-4.6: 0.16 0.01 0.01 0.02 0.01
-4.4: 0.17 0.01 0.01 0.02 0.01
-4.2: 0.18 0.01 0.01 0.03 0.01
-4.0: 0.19 0.01 0.01 0.03 0.01
-3.8: 0.22 0.01 0.01 0.03 0.02
-3.6: 0.31 0.01 0.01 0.05 0.03
-3.4: 0.25 0.01 0.00 0.04 0.03
-3.2: 0.32 0.02 0.01 0.04 0.04
-3.0: 0.38 0.01 0.01 0.05 0.07
-2.8: 0.46 0.02 0.01 0.06 0.09
-2.6: 0.47 0.02 0.01 0.05 0.11
-2.4: 0.57 0.02 0.01 0.06 0.16
-2.2: 0.62 0.02 0.01 0.06 0.17
-2.0: 0.79 0.03 0.01 0.06 0.26
-1.8: 0.85 0.03 0.01 0.05 0.31
-1.6: 0.92 0.03 0.01 0.03 0.38
-1.4: 1.08 0.03 0.01 0.02 0.49
-1.2: 1.26 0.05 0.01 0.02 0.60
-1.0: 1.31 0.05 0.01 0.01 0.61
-0.8: 1.13 0.05 0.01 0.01 0.50
-0.6: 1.05 0.04 0.01 0.01 0.48
-0.4: 1.09 0.04 0.01 0.01 0.50
-0.2: 1.02 0.04 0.01 0.01 0.46
0.0: 1.08 0.03 0.01 0.01 0.55
0.2: 1.33 0.04 0.01 0.01 0.71
0.4: 1.07 0.03 0.01 0.01 0.59
0.6: 1.14 0.02 0.01 0.01 0.67
0.8: 1.22 0.02 0.01 0.01 0.75
1.0: 1.32 0.02 0.01 0.01 0.82
1.2: 1.50 0.02 0.01 0.01 1.00

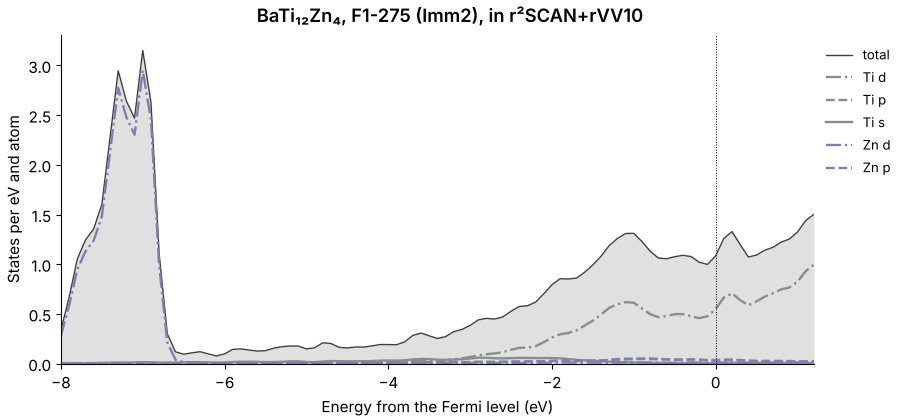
Density of states of F1-275, smeared by 0.1 eV. It is a metal. No bands along a path were calculated for this cell of 34 atoms.

F1-64, an ordering of polymorph F1, has 34 atoms in the cell that was calculated.
Its relaxation, from the learned potential's structure, with the volume in Å³/atom, the pressure in GPa, the largest force in eV/Å and the energy in meV/atom above the last step's:
18.753 -1.56 0.639 +13.47
18.381 -0.27 0.647 +12.64
18.504 -0.26 0.326 +4.66
18.504 -0.25 0.323 +4.66
18.876 -1.56 0.326 +5.30
18.651 -0.24 0.143 +1.52
18.780 -0.15 0.115 +0.37
18.780 -0.15 0.111 +0.38
18.453 +1.20 0.124 +1.45
18.785 -0.04 0.057 +0.12
18.757 +0.24 0.021 +0.01
18.776 +0.13 0.005 0.00
Relaxed:
Immm; a 4.064, b 4.065, c 77.297, α 90.0, β 90.0, γ 90.0
Ba 4i 0.500 0.500 0.776
Ti 2c 0.500 0.500 0.000
Ti 4j 0.500 0.000 0.923
Ti 4j 0.500 0.000 0.822
Ti 4i 0.000 0.000 0.652
Ti 4j 0.000 0.500 0.625
Ti 4i 0.000 0.000 0.551
Ti 4j 0.500 0.000 0.525
Ti 2a 0.000 0.000 0.000
Ti 4j 0.000 0.500 0.923
Ti 4j 0.000 0.500 0.822
Ti 4i 0.500 0.500 0.652
Ti 4j 0.500 0.000 0.625
Ti 4i 0.500 0.500 0.551
Zn 4i 0.000 0.000 0.601
Zn 4j 0.000 0.500 0.525
Zn 4i 0.500 0.500 0.601
Zn 4i 0.000 0.000 0.799
Ba has 12 neighbours at 3.39–4.15 Å; Ti has 10 or 12 neighbours at 2.73–2.90 Å; Zn has 8 or 12 neighbours at 2.73–3.39 Å (uncounted ones from 2.87, among them Zn).

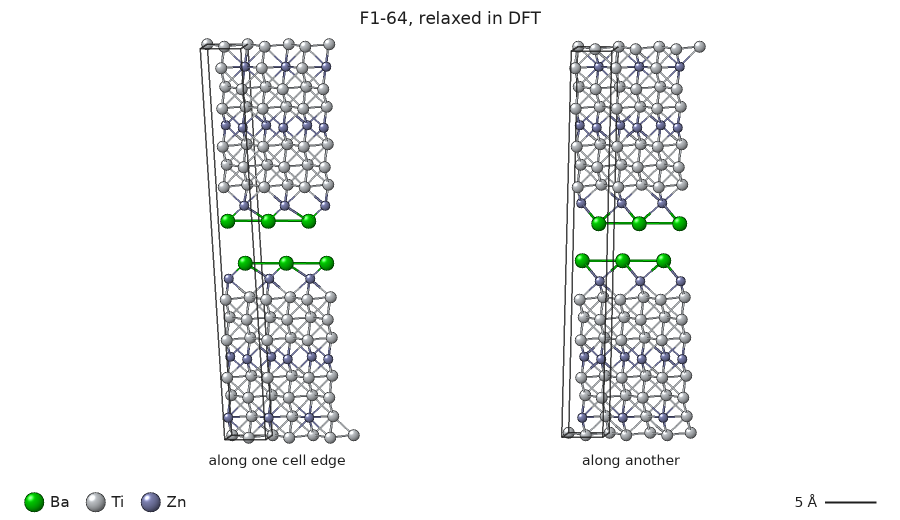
F1-64, relaxed in DFT, seen along one cell edge (left) and along another (right), with its smallest cell outlined.

Volume 18.78 Å³/atom. Energy +0.6 meV/atom above DFT's lowest, where the learned potential had +5.6 above its own lowest of these.
On the final k-mesh, 8×8×1, the largest force is 0.059 eV/Å.
It is a metal, with 1.092 states per eV and atom at the Fermi level, whose weight in the atoms' spheres is 83% Ti d, 6% Zn p and 6% Ti p.
The relaxation and the bands in r²SCAN+rVV10 took 17121 s on 16 CPU cores (AMD EPYC), not counting earlier runs of it.
The bands nearest the Fermi level, in eV from it:
Γ: -0.80 -0.79 -0.78 -0.71 -0.67 -0.67 -0.14 -0.08 0.02 0.06 0.06 0.06 0.08 0.08 0.48 0.48
X: -0.80 -0.79 -0.79 -0.71 -0.67 -0.67 -0.14 -0.08 0.02 0.06 0.06 0.07 0.08 0.08 0.48 0.48
F_2: -0.54 -0.47 -0.46 -0.45 -0.45 -0.43 -0.43 -0.42 -0.34 -0.32 -0.13 -0.11 0.02 0.02 0.05 0.05
SIGMA_0: -0.54 -0.47 -0.46 -0.45 -0.45 -0.43 -0.43 -0.42 -0.34 -0.32 -0.13 -0.11 0.02 0.02 0.05 0.05
Y_0: -0.54 -0.47 -0.46 -0.45 -0.45 -0.43 -0.43 -0.42 -0.35 -0.34 -0.08 -0.05 0.01 0.02 0.02 0.05
U_0: -0.54 -0.47 -0.46 -0.45 -0.45 -0.43 -0.43 -0.42 -0.35 -0.34 -0.08 -0.05 0.01 0.02 0.02 0.05
R: -0.54 -0.47 -0.46 -0.45 -0.45 -0.44 -0.44 -0.42 -0.34 -0.32 -0.13 -0.11 0.02 0.02 0.05 0.05
W: -0.45 -0.42 -0.42 -0.39 -0.38 -0.27 -0.26 -0.15 -0.10 -0.08 0.05 0.05 0.06 0.06 0.08 0.08
S: -0.54 -0.47 -0.46 -0.45 -0.45 -0.44 -0.44 -0.42 -0.35 -0.34 -0.08 -0.05 0.01 0.02 0.02 0.05
T: -0.45 -0.42 -0.42 -0.39 -0.38 -0.27 -0.26 -0.15 -0.10 -0.08 0.05 0.05 0.06 0.06 0.08 0.08
0.2 of the way from Γ to X: -0.80 -0.79 -0.78 -0.71 -0.67 -0.67 -0.14 -0.08 0.02 0.06 0.06 0.06 0.08 0.08 0.48 0.48
0.4 of the way from Γ to X: -0.80 -0.79 -0.78 -0.71 -0.67 -0.67 -0.14 -0.08 0.02 0.06 0.06 0.06 0.08 0.08 0.48 0.48
0.6 of the way from Γ to X: -0.80 -0.79 -0.79 -0.71 -0.67 -0.67 -0.14 -0.08 0.02 0.06 0.06 0.06 0.08 0.08 0.48 0.48
0.8 of the way from Γ to X: -0.80 -0.79 -0.79 -0.71 -0.67 -0.67 -0.14 -0.08 0.02 0.06 0.06 0.06 0.08 0.08 0.48 0.48
0.2 of the way from X to F_2: -0.77 -0.77 -0.70 -0.68 -0.64 -0.64 -0.25 -0.10 -0.03 0.03 0.04 0.08 0.08 0.12 0.51 0.51
0.4 of the way from X to F_2: -0.79 -0.73 -0.67 -0.55 -0.55 -0.53 -0.39 -0.36 -0.10 -0.04 -0.03 0.10 0.17 0.18 0.20 0.50
0.6 of the way from X to F_2: -0.78 -0.77 -0.55 -0.46 -0.44 -0.44 -0.39 -0.38 -0.19 -0.16 -0.16 -0.07 0.22 0.28 0.30 0.31
0.8 of the way from X to F_2: -0.66 -0.64 -0.48 -0.40 -0.39 -0.39 -0.28 -0.28 -0.27 -0.26 -0.06 -0.05 0.07 0.07 0.11 0.11
0.2 of the way from SIGMA_0 to Γ: -0.66 -0.63 -0.48 -0.40 -0.39 -0.39 -0.28 -0.28 -0.28 -0.23 -0.10 0.02 0.04 0.07 0.10 0.11
0.4 of the way from SIGMA_0 to Γ: -0.81 -0.71 -0.55 -0.50 -0.44 -0.44 -0.38 -0.31 -0.22 -0.20 -0.17 -0.03 0.22 0.28 0.28 0.31
0.6 of the way from SIGMA_0 to Γ: -0.87 -0.67 -0.63 -0.55 -0.55 -0.53 -0.52 -0.22 -0.17 -0.04 -0.03 0.11 0.18 0.18 0.20 0.50
0.8 of the way from SIGMA_0 to Γ: -0.81 -0.77 -0.70 -0.66 -0.64 -0.64 -0.26 -0.07 -0.04 0.03 0.04 0.08 0.08 0.12 0.51 0.51
0.2 of the way from Γ to Y_0: -0.81 -0.76 -0.70 -0.66 -0.64 -0.64 -0.26 -0.07 -0.04 0.03 0.04 0.07 0.09 0.12 0.51 0.51
0.4 of the way from Γ to Y_0: -0.87 -0.67 -0.63 -0.55 -0.55 -0.53 -0.52 -0.22 -0.18 -0.04 -0.03 0.11 0.17 0.19 0.20 0.50
0.6 of the way from Γ to Y_0: -0.81 -0.71 -0.55 -0.50 -0.44 -0.44 -0.38 -0.31 -0.21 -0.20 -0.16 -0.04 0.23 0.24 0.31 0.31
0.8 of the way from Γ to Y_0: -0.66 -0.63 -0.48 -0.40 -0.39 -0.39 -0.28 -0.28 -0.28 -0.21 -0.08 0.01 0.02 0.08 0.10 0.11
0.2 of the way from U_0 to X: -0.66 -0.64 -0.48 -0.40 -0.39 -0.39 -0.28 -0.28 -0.26 -0.26 -0.07 0.00 0.03 0.07 0.11 0.11
0.4 of the way from U_0 to X: -0.79 -0.77 -0.55 -0.46 -0.44 -0.44 -0.38 -0.38 -0.19 -0.16 -0.15 -0.07 0.23 0.26 0.29 0.31
0.6 of the way from U_0 to X: -0.79 -0.73 -0.67 -0.56 -0.55 -0.53 -0.39 -0.36 -0.10 -0.04 -0.03 0.10 0.17 0.18 0.20 0.49
0.8 of the way from U_0 to X: -0.77 -0.76 -0.70 -0.68 -0.64 -0.64 -0.25 -0.10 -0.03 0.03 0.04 0.08 0.09 0.12 0.51 0.51
0.2 of the way from Γ to R: -0.81 -0.77 -0.70 -0.66 -0.64 -0.64 -0.26 -0.07 -0.04 0.03 0.04 0.08 0.08 0.12 0.51 0.51
0.4 of the way from Γ to R: -0.86 -0.67 -0.64 -0.55 -0.55 -0.53 -0.51 -0.24 -0.16 -0.04 -0.03 0.11 0.18 0.18 0.20 0.50
0.6 of the way from Γ to R: -0.81 -0.71 -0.55 -0.50 -0.44 -0.44 -0.38 -0.33 -0.21 -0.20 -0.16 -0.04 0.22 0.28 0.28 0.31
0.8 of the way from Γ to R: -0.66 -0.63 -0.48 -0.40 -0.39 -0.39 -0.28 -0.28 -0.28 -0.24 -0.10 0.00 0.06 0.07 0.10 0.11
0.2 of the way from R to W: -0.51 -0.50 -0.49 -0.49 -0.48 -0.48 -0.41 -0.41 -0.33 -0.33 -0.32 -0.31 -0.10 -0.04 0.03 0.05
0.4 of the way from R to W: -0.56 -0.54 -0.53 -0.51 -0.42 -0.41 -0.40 -0.38 -0.37 -0.37 -0.36 -0.27 -0.17 -0.09 -0.08 -0.01
0.6 of the way from R to W: -0.62 -0.61 -0.57 -0.57 -0.34 -0.30 -0.29 -0.27 -0.24 -0.22 -0.18 -0.18 -0.17 -0.15 -0.14 -0.14
0.8 of the way from R to W: -0.50 -0.48 -0.47 -0.47 -0.36 -0.26 -0.25 -0.17 -0.15 -0.14 -0.06 -0.06 -0.03 -0.03 0.00 0.00
0.2 of the way from W to S: -0.50 -0.49 -0.47 -0.47 -0.36 -0.25 -0.25 -0.18 -0.15 -0.13 -0.06 -0.06 -0.03 -0.03 0.00 0.00
0.4 of the way from W to S: -0.64 -0.61 -0.59 -0.57 -0.32 -0.29 -0.28 -0.26 -0.25 -0.24 -0.18 -0.18 -0.16 -0.15 -0.14 -0.14
0.6 of the way from W to S: -0.59 -0.57 -0.57 -0.55 -0.43 -0.42 -0.40 -0.37 -0.36 -0.36 -0.32 -0.26 -0.20 -0.10 -0.08 -0.02
0.8 of the way from W to S: -0.53 -0.50 -0.50 -0.49 -0.48 -0.47 -0.38 -0.38 -0.37 -0.37 -0.30 -0.29 -0.11 -0.05 0.05 0.09
0.2 of the way from S to Γ: -0.67 -0.64 -0.48 -0.40 -0.39 -0.39 -0.28 -0.28 -0.28 -0.23 -0.08 0.01 0.02 0.08 0.11 0.11
0.4 of the way from S to Γ: -0.81 -0.72 -0.55 -0.50 -0.44 -0.44 -0.38 -0.32 -0.20 -0.19 -0.16 -0.05 0.23 0.25 0.30 0.31
0.6 of the way from S to Γ: -0.86 -0.67 -0.64 -0.56 -0.55 -0.53 -0.51 -0.24 -0.16 -0.04 -0.03 0.11 0.17 0.19 0.20 0.50
0.8 of the way from S to Γ: -0.81 -0.76 -0.70 -0.66 -0.64 -0.64 -0.26 -0.07 -0.04 0.03 0.04 0.07 0.09 0.12 0.51 0.51
0.2 of the way from Γ to T: -0.84 -0.83 -0.76 -0.61 -0.61 -0.58 -0.38 -0.06 -0.04 -0.01 -0.01 0.04 0.09 0.20 0.45 0.52
0.4 of the way from Γ to T: -0.99 -0.94 -0.73 -0.47 -0.47 -0.46 -0.39 -0.34 -0.17 -0.15 -0.10 -0.03 0.13 0.19 0.32 0.34
0.6 of the way from Γ to T: -0.74 -0.67 -0.66 -0.51 -0.39 -0.34 -0.33 -0.29 -0.27 -0.19 -0.13 -0.12 -0.08 -0.05 -0.04 -0.03
0.8 of the way from Γ to T: -0.56 -0.52 -0.50 -0.47 -0.43 -0.32 -0.28 -0.24 -0.17 -0.13 -0.12 -0.12 -0.08 -0.04 -0.02 0.00
0.2 of the way from T to W: -0.45 -0.42 -0.42 -0.39 -0.38 -0.27 -0.26 -0.15 -0.10 -0.08 0.05 0.05 0.06 0.06 0.08 0.08
0.4 of the way from T to W: -0.45 -0.42 -0.42 -0.39 -0.38 -0.27 -0.26 -0.15 -0.10 -0.08 0.05 0.05 0.06 0.06 0.08 0.08
0.6 of the way from T to W: -0.45 -0.42 -0.42 -0.39 -0.38 -0.27 -0.26 -0.15 -0.10 -0.08 0.05 0.05 0.06 0.06 0.08 0.08
0.8 of the way from T to W: -0.45 -0.42 -0.42 -0.39 -0.38 -0.27 -0.26 -0.15 -0.10 -0.08 0.05 0.05 0.06 0.06 0.08 0.08
The density of states per eV and atom, smeared by 0.1 eV, against the energy in eV from the Fermi level. An orbital's share counts only what lies in the atoms' spheres. Energies with no states are left out. Columns: total, Zn s, Zn p, Zn d, Ti s, Ti d.
-8.0: 0.06 0.01 0.00 0.03 0.00 0.00
-7.8: 0.40 0.02 0.00 0.32 0.00 0.00
-7.6: 1.39 0.01 0.00 1.26 0.01 0.01
-7.4: 2.61 0.02 0.00 2.42 0.01 0.01
-7.2: 4.35 0.02 0.00 4.12 0.01 0.01
-7.0: 2.74 0.02 0.00 2.56 0.01 0.01
-6.8: 0.55 0.02 0.00 0.44 0.01 0.00
-6.6: 0.06 0.01 0.00 0.01 0.01 0.00
-6.4: 0.08 0.02 0.00 0.01 0.01 0.00
-6.2: 0.11 0.02 0.00 0.01 0.02 0.00
-6.0: 0.15 0.03 0.00 0.01 0.02 0.00
-5.8: 0.12 0.03 0.00 0.01 0.01 0.00
-5.6: 0.17 0.04 0.00 0.01 0.02 0.00
-5.4: 0.15 0.03 0.00 0.01 0.01 0.01
-5.2: 0.18 0.04 0.00 0.00 0.02 0.01
-5.0: 0.20 0.05 0.00 0.00 0.02 0.01
-4.8: 0.21 0.05 0.01 0.01 0.02 0.01
-4.6: 0.22 0.04 0.01 0.01 0.03 0.01
-4.4: 0.15 0.03 0.00 0.00 0.02 0.01
-4.2: 0.16 0.03 0.01 0.00 0.02 0.01
-4.0: 0.20 0.03 0.00 0.01 0.03 0.01
-3.8: 0.19 0.02 0.01 0.01 0.03 0.02
-3.6: 0.32 0.03 0.02 0.01 0.04 0.03
-3.4: 0.26 0.01 0.01 0.00 0.04 0.03
-3.2: 0.32 0.01 0.01 0.00 0.05 0.05
-3.0: 0.36 0.02 0.01 0.01 0.04 0.07
-2.8: 0.32 0.01 0.01 0.00 0.04 0.06
-2.6: 0.43 0.01 0.02 0.01 0.05 0.09
-2.4: 0.53 0.01 0.03 0.01 0.05 0.14
-2.2: 0.70 0.01 0.03 0.01 0.06 0.20
-2.0: 0.78 0.01 0.03 0.01 0.05 0.26
-1.8: 0.81 0.01 0.03 0.01 0.04 0.29
-1.6: 0.88 0.01 0.03 0.01 0.04 0.34
-1.4: 1.15 0.00 0.04 0.01 0.03 0.52
-1.2: 1.23 0.00 0.05 0.01 0.02 0.58
-1.0: 1.35 0.00 0.06 0.01 0.01 0.62
-0.8: 1.14 0.00 0.05 0.01 0.01 0.52
-0.6: 1.00 0.00 0.03 0.01 0.01 0.47
-0.4: 1.13 0.00 0.04 0.01 0.01 0.55
-0.2: 1.06 0.00 0.04 0.01 0.01 0.45
0.0: 1.11 0.00 0.04 0.01 0.01 0.54
0.2: 1.06 0.00 0.04 0.01 0.01 0.54
0.4: 1.06 0.00 0.03 0.01 0.01 0.58
0.6: 1.34 0.00 0.03 0.01 0.01 0.81
0.8: 1.29 0.00 0.02 0.01 0.01 0.78
1.0: 1.24 0.00 0.02 0.01 0.01 0.78
1.2: 1.26 0.00 0.02 0.01 0.01 0.84
1.4: 1.66 0.00 0.02 0.01 0.01 1.13
1.6: 1.22 0.00 0.02 0.01 0.01 0.78
1.8: 0.98 0.00 0.01 0.01 0.01 0.61
2.0: 0.94 0.00 0.01 0.01 0.00 0.65
2.2: 1.20 0.00 0.01 0.01 0.01 0.89
2.4: 1.56 0.00 0.01 0.01 0.01 1.17
2.6: 1.34 0.00 0.01 0.01 0.01 1.02
2.8: 1.21 0.00 0.01 0.01 0.01 0.91

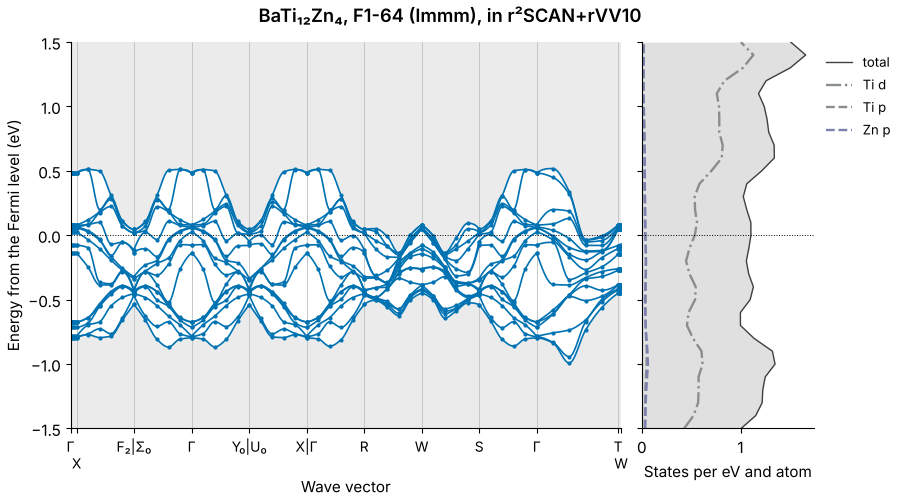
Bands and density of states of F1-64, in its cell of 34 atoms. It is a metal. Dots are calculated levels and lines join them in order of energy; only 16 bands round the Fermi level were kept, and any others lie in the grey areas.

F1-736, an ordering of polymorph F1, has 34 atoms in the cell that was calculated.
Relaxed:
I4mm; a 3.998, b 3.998, c 79.096, α 90.0, β 90.0, γ 90.0
Ba 2a 0.000 0.000 0.219
Ba 2a 0.500 0.500 0.268
Ti 2a 0.500 0.500 0.394
Ti 4b 0.000 0.500 0.470
Ti 4b 0.500 0.000 0.071
Ti 2a 0.000 0.000 0.098
Ti 4b 0.500 0.000 0.172
Ti 2a 0.500 0.500 0.341
Ti 4b 0.000 0.500 0.368
Ti 4b 0.000 0.500 0.419
Ti 4b 0.500 0.000 0.019
Ti 4b 0.500 0.000 0.122
Ti 2a 0.000 0.000 0.045
Ti 2a 0.000 0.000 0.148
Ti 4b 0.000 0.500 0.316
Ti 2a 0.000 0.000 0.341
Ti 2a 0.000 0.000 0.445
Ti 2a 0.500 0.500 0.045
Zn 2a 0.500 0.500 0.494
Zn 2a 0.500 0.500 0.445
Zn 2a 0.000 0.000 0.394
Zn 2a 0.000 0.000 0.494
Zn 2a 0.500 0.500 0.097
Zn 2a 0.500 0.500 0.196
Zn 2a 0.500 0.500 0.148
Zn 2a 0.000 0.000 0.292
Ba has 8 neighbours at 3.37–4.00 Å; Ti has 10 or 12 neighbours at 2.73–2.90 Å; Zn has 8 or 12 neighbours at 2.73–3.38 Å.
Volume 18.59 Å³/atom. Energy +10.3 meV/atom above DFT's lowest, where the learned potential had +19.8 above its own lowest of these.
On the final k-mesh, 8×8×1, the largest force is 0.069 eV/Å.
It is a metal, with 1.047 states per eV and atom at the Fermi level, whose weight in the atoms' spheres is 82% Ti d, 6% Ti p and 5% Zn p.
The relaxation and the bands in r²SCAN+rVV10 took 21778 s on 16 CPU cores (AMD EPYC), not counting earlier runs of it.

F1-SQS, a special quasirandom structure of polymorph F1, has 34 atoms in the cell that was calculated.
The relaxation didn't finish. Its last structure:
Cm; a 79.272, b 3.959, c 3.990, α 90.0, β 92.9, γ 90.0
Ba 2a 0.726 0.500 0.226
Ba 2a 0.771 0.000 0.771
Ti 2a 0.894 0.000 0.895
Ti 2a 0.974 0.000 0.475
Ti 2a 0.500 0.500 0.001
Ti 2a 0.603 0.500 0.103
Ti 2a 0.679 0.500 0.679
Ti 2a 0.845 0.000 0.846
Ti 2a 0.921 0.000 0.421
Ti 2a 0.947 0.000 0.948
Ti 2a 0.525 0.500 0.526
Ti 2a 0.627 0.500 0.627
Ti 2a 0.654 0.500 0.153
Ti 2a 0.819 0.000 0.320
Ti 2a 0.894 0.500 0.395
Ti 2a 0.974 0.500 0.975
Ti 2a 0.577 0.000 0.077
Ti 2a 0.679 0.000 0.179
Ti 2a 0.845 0.500 0.345
Ti 2a 0.921 0.500 0.921
Ti 2a 0.947 0.500 0.448
Ti 2a 0.526 0.000 0.027
Ti 2a 0.552 0.000 0.553
Ti 2a 0.654 0.000 0.654
Ti 2a 0.795 0.500 0.296
Ti 2a 0.819 0.500 0.820
Zn 2a 0.578 0.500 0.578
Zn 2a 0.870 0.000 0.370
Zn 2a 0.552 0.500 0.053
Zn 2a 0.500 0.000 0.501
Zn 2a 0.602 0.000 0.602
Zn 2a 0.704 0.000 0.703
Zn 2a 0.870 0.500 0.870
Zn 2a 0.627 0.000 0.127
Ba has 12 neighbours at 3.32–4.52 Å (uncounted ones from 4.22); Ti has 8 to 12 neighbours at 2.74–3.40 Å; Zn has 8 or 12 neighbours at 2.75–3.32 Å.
Volume 18.39 Å³/atom. Energy +82.4 meV/atom above DFT's lowest, where the learned potential had +78.3 above its own lowest of these.
On the final k-mesh, 8×8×1, the largest force is 0.156 eV/Å.
It is a metal, with 1.256 states per eV and atom at the Fermi level, whose weight in the atoms' spheres is 85% Ti d, 6% Ti p and 4% Zn p.
The relaxation and the bands in r²SCAN+rVV10 took 14456 s on 16 CPU cores (AMD EPYC), not counting earlier runs of it.

F2-1, one ordering of polymorph F2, has 34 atoms in the cell that was calculated.
Its relaxation, from the learned potential's structure, with the volume in Å³/atom, the pressure in GPa, the largest force in eV/Å and the energy in meV/atom above the last step's:
19.284 -2.09 0.249 +4.88
18.975 -1.23 0.207 +4.01
18.831 +0.08 0.098 +1.29
18.831 +0.08 0.102 +1.32
19.210 -1.21 0.102 +1.91
18.987 -0.02 0.059 +0.25
19.026 +0.03 0.020 0.00
Relaxed:
Pm; a 4.202, b 4.202, c 36.693, α 90.0, β 93.2, γ 90.0
Ba 1a 0.219 0.000 0.444
Ba 1b 0.279 0.500 0.554
Ti 1b 0.398 0.500 0.793
Ti 1a 0.476 0.000 0.952
Ti 1a 0.003 0.000 0.006
Ti 1b 0.076 0.500 0.155
Ti 1a 0.101 0.000 0.205
Ti 1b 0.173 0.500 0.352
Ti 1b 0.350 0.500 0.697
Ti 1a 0.423 0.000 0.845
Ti 1b 0.450 0.500 0.899
Ti 1b 0.029 0.500 0.058
Ti 1a 0.148 0.000 0.301
Ti 1a 0.325 0.000 0.647
Ti 1a 0.898 0.000 0.793
Ti 1b 0.976 0.500 0.952
Ti 1b 0.503 0.500 0.006
Ti 1a 0.576 0.000 0.155
Ti 1b 0.601 0.500 0.205
Ti 1a 0.673 0.000 0.352
Ti 1a 0.850 0.000 0.697
Ti 1b 0.923 0.500 0.845
Ti 1a 0.950 0.000 0.899
Ti 1a 0.529 0.000 0.059
Ti 1b 0.649 0.500 0.301
Ti 1b 0.825 0.500 0.647
Zn 1a 0.374 0.000 0.745
Zn 1b 0.125 0.500 0.253
Zn 1a 0.053 0.000 0.106
Zn 1b 0.697 0.500 0.399
Zn 1b 0.874 0.500 0.745
Zn 1a 0.625 0.000 0.253
Zn 1b 0.553 0.500 0.106
Zn 1a 0.802 0.000 0.599
Ba has 14 neighbours at 3.40–4.54 Å; Ti has 10 or 12 neighbours at 2.73–2.97 Å; Zn has 8 neighbours at 2.73–3.40 Å (uncounted ones from 2.97, among them Zn).

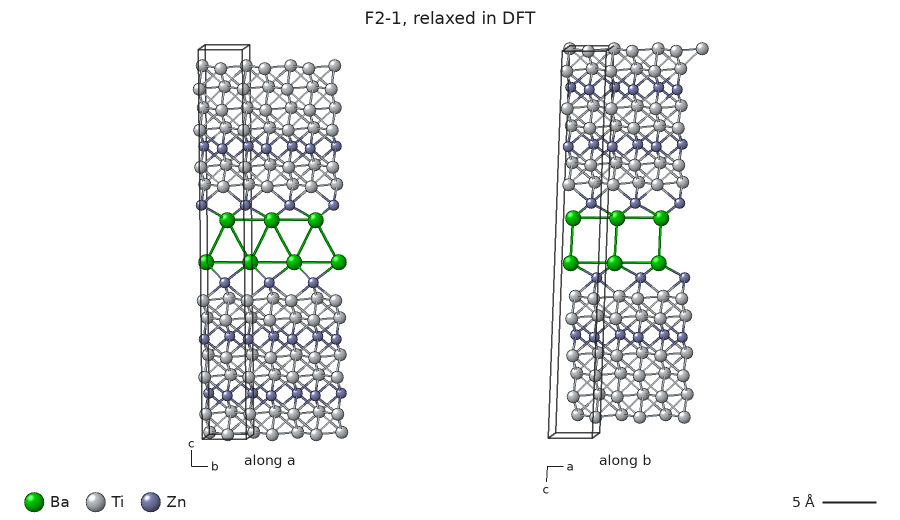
F2-1, relaxed in DFT, seen along a (left) and along b (right), with its conventional cell outlined.

Volume 19.03 Å³/atom. Energy +1.4 meV/atom above DFT's lowest, where the learned potential had +3.6 above its own lowest of these.
On the final k-mesh, 8×8×1, the largest force is 0.052 eV/Å.
It is a metal, with 1.089 states per eV and atom at the Fermi level, whose weight in the atoms' spheres is 82% Ti d, 7% Zn p and 7% Ti p.
The relaxation and the bands in r²SCAN+rVV10 took 31045 s on 16 CPU cores (Intel(R) Xeon(R) Processor), not counting earlier runs of it.
The density of states per eV and atom, smeared by 0.1 eV, against the energy in eV from the Fermi level. An orbital's share counts only what lies in the atoms' spheres. Energies with no states are left out. Columns: total, Ti s, Ti p, Ti d, Zn s, Zn d.
-8.0: 0.07 0.01 0.00 0.00 0.02 0.02
-7.8: 0.33 0.01 0.00 0.00 0.02 0.24
-7.6: 1.81 0.01 0.00 0.01 0.02 1.63
-7.4: 4.65 0.02 0.01 0.02 0.02 4.36
-7.2: 4.42 0.01 0.01 0.01 0.02 4.18
-7.0: 0.66 0.01 0.00 0.00 0.02 0.59
-6.8: 0.17 0.01 0.00 0.00 0.02 0.09
-6.6: 0.06 0.00 0.00 0.00 0.01 0.01
-6.4: 0.06 0.01 0.00 0.00 0.01 0.01
-6.2: 0.09 0.01 0.00 0.00 0.02 0.01
-6.0: 0.14 0.02 0.00 0.00 0.03 0.01
-5.8: 0.14 0.02 0.00 0.00 0.03 0.01
-5.6: 0.16 0.02 0.00 0.00 0.03 0.01
-5.4: 0.14 0.02 0.00 0.00 0.03 0.01
-5.2: 0.14 0.02 0.00 0.00 0.03 0.00
-5.0: 0.18 0.02 0.01 0.01 0.04 0.00
-4.8: 0.34 0.03 0.01 0.02 0.07 0.01
-4.6: 0.20 0.03 0.01 0.01 0.03 0.01
-4.4: 0.17 0.01 0.01 0.01 0.04 0.01
-4.2: 0.19 0.03 0.01 0.01 0.03 0.01
-4.0: 0.17 0.02 0.01 0.02 0.03 0.01
-3.8: 0.29 0.04 0.01 0.03 0.04 0.01
-3.6: 0.16 0.03 0.01 0.01 0.01 0.00
-3.4: 0.20 0.03 0.01 0.02 0.01 0.00
-3.2: 0.31 0.04 0.01 0.05 0.02 0.01
-3.0: 0.34 0.05 0.01 0.05 0.01 0.01
-2.8: 0.36 0.05 0.01 0.06 0.01 0.01
-2.6: 0.58 0.07 0.02 0.13 0.01 0.01
-2.4: 0.63 0.06 0.02 0.17 0.01 0.01
-2.2: 0.67 0.05 0.02 0.20 0.01 0.01
-2.0: 0.66 0.04 0.02 0.21 0.01 0.01
-1.8: 0.86 0.05 0.03 0.31 0.01 0.01
-1.6: 0.96 0.04 0.03 0.40 0.01 0.01
-1.4: 1.21 0.03 0.03 0.56 0.01 0.02
-1.2: 1.32 0.02 0.04 0.64 0.00 0.01
-1.0: 1.46 0.01 0.05 0.71 0.00 0.01
-0.8: 1.08 0.01 0.04 0.51 0.00 0.01
-0.6: 0.84 0.00 0.04 0.35 0.00 0.01
-0.4: 0.93 0.00 0.04 0.36 0.00 0.01
-0.2: 1.02 0.00 0.04 0.42 0.00 0.01
0.0: 1.09 0.01 0.04 0.51 0.00 0.01
0.2: 1.19 0.01 0.03 0.61 0.00 0.01
0.4: 1.23 0.01 0.02 0.70 0.00 0.01
0.6: 0.98 0.01 0.02 0.57 0.00 0.01
0.8: 1.14 0.01 0.02 0.74 0.00 0.01

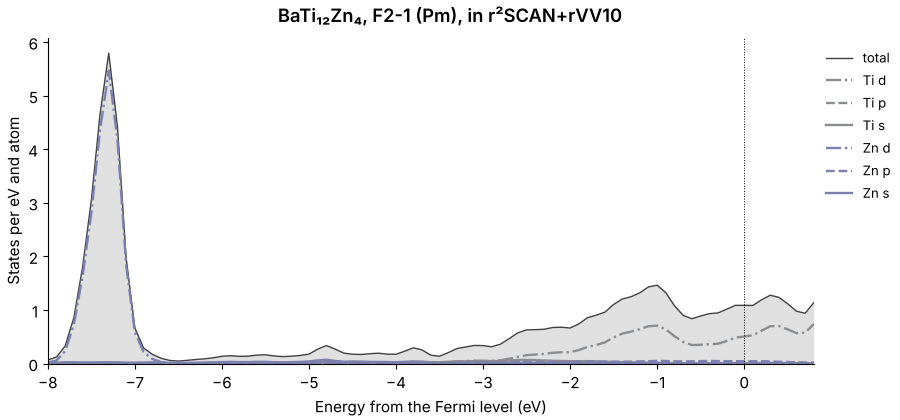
Density of states of F2-1, smeared by 0.1 eV. It is a metal. No bands along a path were calculated for this cell of 34 atoms.

F2-141, an ordering of polymorph F2, has 34 atoms in the cell that was calculated.
Its relaxation, from the learned potential's structure, with the volume in Å³/atom, the pressure in GPa, the largest force in eV/Å and the energy in meV/atom above the last step's:
18.970 -1.69 0.717 +9.11
18.593 -0.34 0.721 +7.94
18.625 -0.12 0.252 +1.64
18.700 -0.01 0.067 +0.17
18.733 +0.02 0.068 +0.04
18.740 +0.04 0.009 +0.02
18.808 0.00 0.153 +0.10
18.756 0.00 0.024 0.00
18.866 +0.21 0.171 +0.52
18.756 0.00 0.022 0.00
18.384 +1.49 0.182 +1.88
18.741 +0.09 0.006 0.00
Relaxed:
Amm2; a 4.049, b 4.033, c 78.041, α 90.0, β 90.0, γ 90.0
Ba 2a 0.000 0.500 0.724
Ba 2b 0.500 0.500 0.775
Ti 2a 0.000 0.500 0.500
Ti 2a 0.000 0.500 0.601
Ti 2b 0.500 0.500 0.678
Ti 2b 0.500 0.500 0.847
Ti 2a 0.000 0.500 0.874
Ti 2a 0.000 0.500 0.926
Ti 2b 0.500 0.500 0.951
Ti 2b 0.500 0.500 0.526
Ti 2a 0.000 0.500 0.553
Ti 2a 0.000 0.500 0.653
Ti 2a 0.000 0.500 0.822
Ti 2a 0.000 0.000 0.900
Ti 2b 0.500 0.000 0.500
Ti 2b 0.500 0.000 0.601
Ti 2a 0.000 0.000 0.678
Ti 2a 0.000 0.000 0.848
Ti 2b 0.500 0.000 0.874
Ti 2b 0.500 0.000 0.926
Ti 2a 0.000 0.000 0.951
Ti 2a 0.000 0.000 0.526
Ti 2a 0.000 0.000 0.626
Ti 2b 0.500 0.000 0.553
Ti 2b 0.500 0.000 0.653
Ti 2b 0.500 0.000 0.822
Zn 2b 0.500 0.500 0.900
Zn 2a 0.000 0.500 0.976
Zn 2b 0.500 0.500 0.577
Zn 2b 0.500 0.500 0.626
Zn 2b 0.500 0.000 0.976
Zn 2a 0.000 0.000 0.577
Zn 2b 0.500 0.000 0.702
Zn 2a 0.000 0.000 0.798
Ba has 14 neighbours at 3.36–4.48 Å; Ti has 10 or 12 neighbours at 2.74–2.92 Å; Zn has 8 or 12 neighbours at 2.74–3.37 Å.

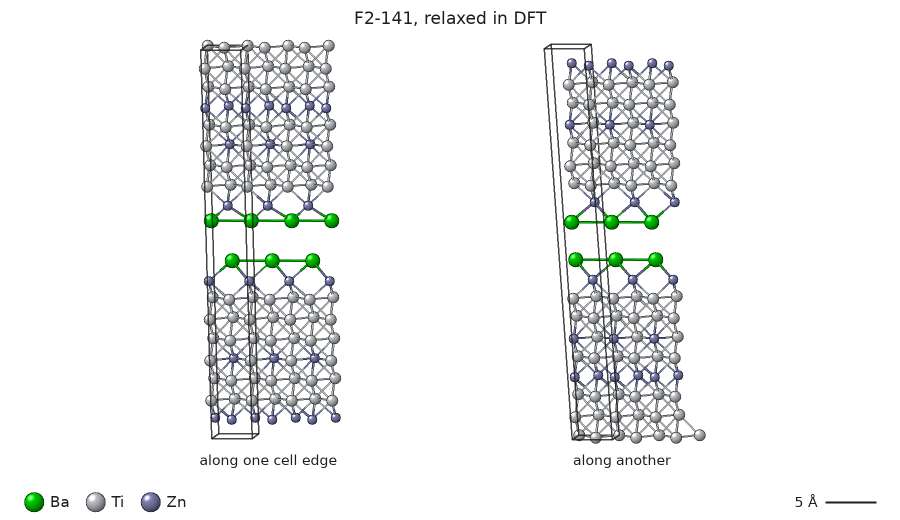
F2-141, relaxed in DFT, seen along one cell edge (left) and along another (right), with its smallest cell outlined.

Volume 18.74 Å³/atom. Energy +6.5 meV/atom above DFT's lowest, where the learned potential had +13.0 above its own lowest of these.
On the final k-mesh, 8×8×1, the largest force is 0.042 eV/Å.
It is a metal, with 1.078 states per eV and atom at the Fermi level, whose weight in the atoms' spheres is 83% Ti d, 6% Zn p and 6% Ti p.
The relaxation and the bands in r²SCAN+rVV10 took 33786 s on 16 CPU cores (Intel(R) Xeon(R) Processor @ 2.80GHz), not counting earlier runs of it.
The density of states per eV and atom, smeared by 0.1 eV, against the energy in eV from the Fermi level. An orbital's share counts only what lies in the atoms' spheres. Energies with no states are left out. Columns: total, Zn s, Zn p, Zn d, Ti s, Ti d.
-8.0: 0.04 0.01 0.00 0.02 0.00 0.00
-7.8: 0.28 0.02 0.00 0.21 0.00 0.00
-7.6: 1.13 0.01 0.00 1.03 0.01 0.00
-7.4: 2.89 0.01 0.00 2.69 0.01 0.01
-7.2: 4.10 0.02 0.00 3.87 0.01 0.01
-7.0: 2.95 0.02 0.00 2.76 0.01 0.01
-6.8: 0.66 0.02 0.00 0.55 0.01 0.00
-6.6: 0.09 0.02 0.00 0.03 0.01 0.00
-6.4: 0.09 0.02 0.00 0.01 0.01 0.00
-6.2: 0.10 0.02 0.00 0.01 0.01 0.00
-6.0: 0.11 0.02 0.00 0.00 0.01 0.00
-5.8: 0.17 0.04 0.00 0.01 0.02 0.00
-5.6: 0.16 0.04 0.00 0.01 0.02 0.00
-5.4: 0.17 0.04 0.00 0.01 0.02 0.01
-5.2: 0.17 0.04 0.00 0.00 0.02 0.01
-5.0: 0.20 0.05 0.00 0.00 0.02 0.01
-4.8: 0.21 0.04 0.01 0.00 0.02 0.01
-4.6: 0.22 0.05 0.01 0.01 0.02 0.01
-4.4: 0.15 0.03 0.00 0.00 0.02 0.01
-4.2: 0.17 0.03 0.01 0.01 0.02 0.01
-4.0: 0.20 0.02 0.01 0.00 0.03 0.01
-3.8: 0.17 0.02 0.00 0.01 0.02 0.02
-3.6: 0.29 0.03 0.01 0.01 0.04 0.03
-3.4: 0.28 0.02 0.01 0.01 0.04 0.04
-3.2: 0.32 0.01 0.02 0.00 0.05 0.04
-3.0: 0.33 0.01 0.01 0.00 0.05 0.06
-2.8: 0.38 0.01 0.02 0.01 0.05 0.08
-2.6: 0.40 0.01 0.02 0.00 0.05 0.09
-2.4: 0.61 0.01 0.03 0.01 0.06 0.16
-2.2: 0.71 0.01 0.03 0.01 0.06 0.22
-2.0: 0.73 0.01 0.03 0.01 0.05 0.24
-1.8: 0.80 0.01 0.03 0.01 0.04 0.29
-1.6: 0.88 0.01 0.04 0.01 0.03 0.35
-1.4: 1.17 0.00 0.04 0.01 0.03 0.53
-1.2: 1.17 0.00 0.05 0.01 0.02 0.55
-1.0: 1.29 0.00 0.06 0.01 0.01 0.57
-0.8: 1.11 0.00 0.05 0.01 0.01 0.51
-0.6: 1.15 0.00 0.04 0.01 0.01 0.55
-0.4: 1.17 0.00 0.03 0.01 0.01 0.56
-0.2: 1.03 0.00 0.04 0.01 0.01 0.45
0.0: 1.07 0.00 0.04 0.01 0.01 0.51
0.2: 1.14 0.00 0.04 0.01 0.01 0.59
0.4: 1.07 0.00 0.03 0.01 0.01 0.60
0.6: 1.31 0.00 0.03 0.01 0.01 0.78
0.8: 1.22 0.00 0.02 0.01 0.01 0.74
1.0: 1.18 0.00 0.02 0.01 0.01 0.75
1.2: 1.10 0.00 0.02 0.01 0.01 0.72

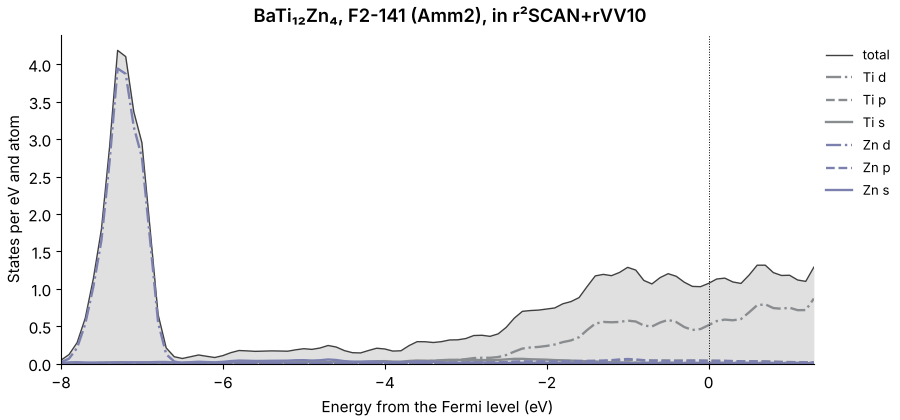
Density of states of F2-141, smeared by 0.1 eV. It is a metal. No bands along a path were calculated for this cell of 34 atoms.
